# Phonon polaritons: Cd5Bi6PbO18F6, polymorph F1

The nominal charges in Cd5Bi6PbO18F6 are Cd +2, Bi +5, Pb +2, O -2 and F -1.

## Ordering F1-1 (P1)

It stands for 60% of the polymorph at 300 K. Its modes are its own, so what follows isn't averaged with other orderings.

The modes are from r²SCAN+rVV10, and the response to a field from HSE06, in our DFT code. The log of the vibrations tells of the spins.

Light and a polar vibration of the same frequency mix into a phonon polariton. Its wave vector is k = 2πν√ε(ν), where ε(ν) is ε∞ plus each mode's S/(ν₀² − ν²). The strengths S follow from the Born charges and the modes, and are printed in the log of the infrared spectrum.

With ε∞ of 3.950, 3.950 and 3.698 along x, y and z, and without damping, these give the following. A dash marks a negative permittivity, at which no wave travels. Only the diagonal is used, which is approximate in a crystal of this low symmetry.

| cm⁻¹ | ε xx | ε yy | ε zz | k/2π along x, y, z's fields (cm⁻¹) |
| --- | --- | --- | --- | --- |
| 25.4 | 15.21 | 19.57 | 20.12 | 99 112 114 |
| 50.4 | 24.47 | 1.13 | -1.53 | 249 54 – |
| 75.4 | 16.54 | 13.03 | -8.25 | 307 272 – |
| 100.4 | -43.31 | 3.36 | 18.62 | – 184 433 |
| 125.4 | -23.95 | -1.08 | -66.63 | – – – |
| 150.4 | 113.72 | 91.06 | 89.31 | 1604 1435 1421 |
| 175.4 | -24.68 | 9.18 | -661.53 | – 531 – |
| 200.4 | 7.36 | 13.68 | 8.11 | 544 741 571 |
| 225.4 | 20.14 | 12.38 | -4.97 | 1012 793 – |
| 250.4 | 29.84 | 3.36 | 8.44 | 1368 459 728 |
| 275.4 | 13.92 | 5.74 | -16.27 | 1028 660 – |
| 300.4 | 8.81 | -4.67 | 6.74 | 892 – 780 |
| 325.4 | 46.39 | 15.49 | 1.37 | 2216 1281 381 |
| 350.4 | -1.14 | -54.73 | -53.79 | – – – |
| 375.4 | 9.42 | -4.93 | 2.04 | 1152 – 536 |
| 400.4 | 125.06 | 6.65 | 20.55 | 4478 1032 1815 |
| 425.4 | -1.76 | -3.63 | -2.83 | – – – |
| 450.4 | -12.84 | 2.73 | -0.57 | – 744 – |
| 475.4 | -1.81 | -8.41 | -20.30 | – – – |
| 500.4 | -1.32 | -11.19 | -0.70 | – – – |
| 525.4 | -2.96 | -1.48 | 1.10 | – – 552 |
| 550.4 | 1.66 | 2.49 | 3.72 | 710 869 1062 |
| 575.4 | -3.35 | -1.48 | 5.97 | – – 1406 |
| 600.4 | 45.35 | 121.14 | 191.94 | 4043 6608 8318 |
| 625.4 | 1.81 | 1.06 | 1.32 | 842 645 719 |
| 650.4 | 1.04 | 1.49 | 0.92 | 664 794 623 |
| 675.4 | 1.71 | 1.84 | 1.67 | 883 917 874 |
| 700.4 | 2.02 | 2.10 | 1.99 | 996 1015 988 |
| 725.4 | 2.24 | 2.30 | 2.20 | 1087 1100 1076 |
| 750.4 | 2.42 | 2.46 | 2.36 | 1167 1177 1153 |
| 775.4 | 2.56 | 2.60 | 2.49 | 1240 1249 1223 |
| 800.4 | 2.68 | 2.71 | 2.59 | 1310 1318 1289 |
| 825.4 | 2.78 | 2.81 | 2.68 | 1376 1384 1352 |
| 850.4 | 2.87 | 2.90 | 2.76 | 1440 1448 1413 |
| 875.4 | 2.95 | 2.97 | 2.83 | 1503 1510 1472 |
| 900.4 | 3.02 | 3.04 | 2.89 | 1564 1570 1530 |
| 925.4 | 3.08 | 3.10 | 2.94 | 1623 1630 1587 |
| 950.4 | 3.13 | 3.15 | 2.99 | 1682 1688 1643 |
| 975.4 | 3.18 | 3.20 | 3.03 | 1740 1746 1698 |
| 1000.4 | 3.23 | 3.25 | 3.07 | 1797 1803 1753 |
| 1025.4 | 3.27 | 3.29 | 3.11 | 1854 1859 1807 |
| 1050.4 | 3.30 | 3.32 | 3.14 | 1910 1915 1861 |
| 1075.4 | 3.34 | 3.36 | 3.17 | 1965 1970 1914 |
| 1100.4 | 3.37 | 3.39 | 3.19 | 2020 2025 1967 |
| 1125.4 | 3.40 | 3.42 | 3.22 | 2075 2080 2019 |
| 1150.4 | 3.43 | 3.44 | 3.24 | 2129 2134 2072 |
| 1175.4 | 3.45 | 3.47 | 3.26 | 2183 2188 2124 |
| 1200.4 | 3.47 | 3.49 | 3.28 | 2237 2242 2175 |
| 1225.4 | 3.49 | 3.51 | 3.30 | 2291 2295 2227 |
| 1250.4 | 3.51 | 3.53 | 3.32 | 2344 2349 2278 |
| 1275.4 | 3.53 | 3.55 | 3.34 | 2397 2402 2329 |
| 1300.4 | 3.55 | 3.56 | 3.35 | 2450 2455 2380 |
| 1325.4 | 3.57 | 3.58 | 3.36 | 2503 2507 2431 |
| 1350.4 | 3.58 | 3.59 | 3.38 | 2556 2560 2482 |
| 1375.4 | 3.60 | 3.61 | 3.39 | 2608 2612 2533 |
| 1400.4 | 3.61 | 3.62 | 3.40 | 2661 2665 2583 |
| 1425.4 | 3.62 | 3.63 | 3.41 | 2713 2717 2633 |
| 1450.4 | 3.63 | 3.64 | 3.42 | 2765 2769 2684 |
| 1475.4 | 3.65 | 3.66 | 3.43 | 2817 2821 2734 |
| 1500.4 | 3.66 | 3.67 | 3.44 | 2869 2873 2784 |
| 1525.4 | 3.67 | 3.68 | 3.45 | 2921 2925 2834 |
| 1550.4 | 3.68 | 3.69 | 3.46 | 2973 2977 2885 |
| 1575.4 | 3.69 | 3.70 | 3.48 | 3026 3029 2938 |
| 1600.4 | 3.69 | 3.70 | 3.47 | 3075 3079 2980 |
| 1625.4 | 3.70 | 3.71 | 3.48 | 3127 3131 3032 |
| 1650.4 | 3.71 | 3.72 | 3.49 | 3179 3182 3082 |
| 1675.4 | 3.72 | 3.73 | 3.49 | 3230 3234 3132 |
| 1700.4 | 3.72 | 3.73 | 3.50 | 3282 3285 3182 |
| 1725.4 | 3.73 | 3.74 | 3.51 | 3333 3336 3231 |
| 1750.4 | 3.74 | 3.75 | 3.51 | 3384 3387 3281 |
| 1775.4 | 3.74 | 3.75 | 3.52 | 3436 3439 3330 |
| 1800.4 | 3.75 | 3.76 | 3.52 | 3487 3490 3379 |
| 1825.4 | 3.76 | 3.76 | 3.53 | 3538 3541 3429 |
| 1850.4 | 3.76 | 3.77 | 3.53 | 3589 3592 3478 |
| 1875.4 | 3.77 | 3.77 | 3.54 | 3640 3643 3527 |
| 1900.4 | 3.77 | 3.78 | 3.54 | 3691 3694 3577 |
| 1925.4 | 3.78 | 3.78 | 3.55 | 3742 3744 3626 |
| 1950.4 | 3.78 | 3.79 | 3.55 | 3793 3795 3675 |
| 1975.4 | 3.79 | 3.79 | 3.55 | 3843 3846 3724 |

Where some of the whole tensor's principal values are negative and others positive the crystal is hyperbolic, and guides light on cones. These are the ranges over which the number of negative values stays the same, leaving out those narrower than 3 cm⁻¹:

| From (cm⁻¹) | To (cm⁻¹) | Signs |
| --- | --- | --- |
| 105 | 109 | one principal value negative |
| 165 | 168 | one principal value negative |
| 187 | 193 | one principal value negative |
| 194 | 198 | one principal value negative |
| 222 | 235 | one principal value negative |
| 242 | 250 | one principal value negative |
| 257 | 261 | one principal value negative |
| 263 | 266 | one principal value negative |
| 270 | 280 | one principal value negative |
| 283 | 289 | two negative |
| 289 | 295 | one principal value negative |
| 295 | 309 | one principal value negative |
| 313 | 328 | one principal value negative |
| 328 | 334 | two negative |
| 336 | 341 | one principal value negative |
| 344 | 349 | one principal value negative |
| 351 | 357 | one principal value negative |
| 357 | 363 | two negative |
| 365 | 374 | two negative |
| 374 | 378 | one principal value negative |
| 380 | 401 | one principal value negative |
| 403 | 408 | two negative |
| 411 | 416 | one principal value negative |
| 416 | 423 | two negative |
| 423 | 427 | all three negative |
| 433 | 438 | one principal value negative |
| 446 | 465 | one principal value negative |
| 466 | 469 | two negative |
| 470 | 474 | one principal value negative |
| 478 | 483 | two negative |
| 486 | 490 | two negative |
| 492 | 497 | two negative |
| 498 | 502 | all three negative |
| 507 | 514 | one principal value negative |
| 517 | 521 | one principal value negative |
| 525 | 530 | one principal value negative |
| 530 | 540 | two negative |
| 540 | 550 | one principal value negative |
| 554 | 567 | one principal value negative |
| 570 | 575 | one principal value negative |
| 577 | 600 | one principal value negative |
| 601 | 604 | two negative |
| 604 | 612 | one principal value negative |
| 637 | 646 | one principal value negative |

A flat face binds a surface polariton near where ε rises through −1, and a small sphere resonates where it rises through −2. Taking each axis as if it were isotropic, and leaving out crossings that lie within 1 cm⁻¹ of a mode with strength along that axis:

| Axis | ε = −1 (cm⁻¹) | ε = −2 (cm⁻¹) |
| --- | --- | --- |
| x | 126, 152, 196, 245, 258, 265, 289, 297, 318, 348, 350, 362, 370, 381, 391, 413, 426, 432, 462, 468, 476, 482, 494, 501, 515, 527, 535, 581, 601, 640 | 126, 152, 196, 245, 258, 264, 289, 297, 318, 347, 361, 370, 380, 413, 425, 461, 467, 481, 493, 500, 526, 533, 578, 639 |
| y | 41, 50, 65, 87, 130, 152, 161, 182, 185, 188, 194, 205, 214, 236, 248, 257, 272, 285, 303, 330, 354, 359, 367, 379, 386, 398, 406, 417, 427, 448, 469, 476, 519, 526, 537, 559, 577, 603 | 41, 50, 64, 87, 130, 152, 161, 182, 185, 188, 194, 205, 214, 236, 248, 256, 271, 285, 302, 329, 354, 359, 367, 386, 397, 405, 417, 426, 448, 469, 476, 518, 524, 534, 558, 574, 602 |
| z | 39, 50, 127, 168, 172, 181, 194, 205, 226, 229, 242, 280, 288, 324, 333, 343, 363, 366, 373, 382, 393, 404, 428, 433, 450, 467, 482, 487, 499, 556, 574, 579, 603, 622, 640 | 39, 50, 127, 168, 171, 181, 205, 226, 229, 242, 280, 287, 324, 332, 342, 362, 372, 381, 392, 427, 449, 467, 481, 495, 574, 578, 603, 621, 639 |

With a break of under 0.5 cm⁻¹ taken as none, the widest band in which ε is under −1 is 327.7–347.9 cm⁻¹ along x, 497.5–519.4 cm⁻¹ along y and 349.3–362.7 cm⁻¹ along z. Such a band can end within 1 cm⁻¹ of a mode, and so at a crossing that the table leaves out.

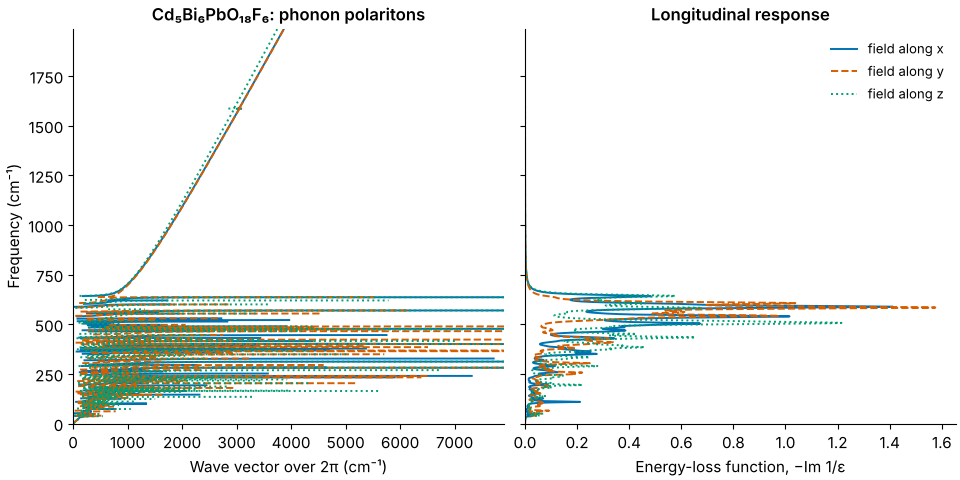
Left: the dispersion of light in ordering F1-1 (P1), without damping, for a field along each Cartesian axis. No wave travels where a curve is missing. Right: the energy-loss function with the assumed widths, which peaks at the longitudinal frequencies.

The widest ranges over which it is hyperbolic without a break, on a grid with steps of 0.33 cm⁻¹, are 313–402, 502–550 and 446–490 cm⁻¹.

## Ordering F1-6 (P1)

It stands for 40% of the polymorph at 300 K. Its modes are its own, so what follows isn't averaged with other orderings.

The modes are from r²SCAN+rVV10, and the response to a field from HSE06, in our DFT code. The log of the vibrations tells of the spins.

Light and a polar vibration of the same frequency mix into a phonon polariton. Its wave vector is k = 2πν√ε(ν), where ε(ν) is ε∞ plus each mode's S/(ν₀² − ν²). The strengths S follow from the Born charges and the modes, and are printed in the log of the infrared spectrum.

With ε∞ of 4.128, 3.978 and 3.795 along x, y and z, and without damping, these give the following. A dash marks a negative permittivity, at which no wave travels. Only the diagonal is used, which is approximate in a crystal of this low symmetry.

| cm⁻¹ | ε xx | ε yy | ε zz | k/2π along x, y, z's fields (cm⁻¹) |
| --- | --- | --- | --- | --- |
| 25.4 | 17.33 | 16.37 | 21.01 | 106 103 116 |
| 50.4 | 44.24 | 11.36 | 18.46 | 335 170 217 |
| 75.4 | 16.78 | 14.12 | 25.46 | 309 283 380 |
| 100.4 | 17.79 | 14.33 | -10.84 | 423 380 – |
| 125.4 | -151.03 | -266.45 | -176.88 | – – – |
| 150.4 | 15.04 | 32.02 | 143.67 | 583 851 1803 |
| 175.4 | 11.55 | 13.18 | 4.63 | 596 637 378 |
| 200.4 | 34.01 | 22.99 | 5.66 | 1169 961 477 |
| 225.4 | 3.76 | 24.84 | 1.99 | 437 1123 318 |
| 250.4 | 6.45 | 6.56 | -76.37 | 636 641 – |
| 275.4 | 20.38 | 13.36 | -2.14 | 1243 1007 – |
| 300.4 | 36.78 | 23.60 | 0.86 | 1822 1459 278 |
| 325.4 | 3.62 | 5.06 | 20.43 | 619 732 1471 |
| 350.4 | 45.78 | 7.49 | 5.55 | 2371 959 826 |
| 375.4 | -18.16 | -3.91 | -2.10 | – – – |
| 400.4 | -8.92 | 1.63 | 1.34 | – 511 464 |
| 425.4 | -1.65 | -2.28 | 2.42 | – – 661 |
| 450.4 | -17.32 | -9.94 | -17.76 | – – – |
| 475.4 | -0.44 | -6.93 | 0.68 | – – 393 |
| 500.4 | 3.36 | 29.61 | -0.27 | 917 2723 – |
| 525.4 | -16.01 | 0.22 | 0.70 | – 246 439 |
| 550.4 | -0.12 | -21.77 | 1.16 | – – 594 |
| 575.4 | -10.11 | -2.41 | -3.18 | – – – |
| 600.4 | 0.59 | 0.59 | 0.22 | 460 460 283 |
| 625.4 | 1.44 | 1.49 | 1.29 | 750 763 709 |
| 650.4 | 1.82 | 1.85 | 1.72 | 877 884 854 |
| 675.4 | 2.09 | 2.10 | 2.01 | 976 980 957 |
| 700.4 | 2.30 | 2.31 | 2.21 | 1063 1064 1042 |
| 725.4 | 2.48 | 2.47 | 2.38 | 1142 1140 1118 |
| 750.4 | 2.63 | 2.61 | 2.51 | 1216 1212 1189 |
| 775.4 | 2.75 | 2.73 | 2.62 | 1286 1280 1256 |
| 800.4 | 2.86 | 2.83 | 2.72 | 1354 1346 1320 |
| 825.4 | 2.96 | 2.91 | 2.80 | 1419 1409 1381 |
| 850.4 | 3.04 | 2.99 | 2.87 | 1483 1471 1441 |
| 875.4 | 3.11 | 3.06 | 2.94 | 1545 1531 1500 |
| 900.4 | 3.18 | 3.12 | 2.99 | 1606 1591 1558 |
| 925.4 | 3.24 | 3.18 | 3.04 | 1666 1649 1615 |
| 950.4 | 3.29 | 3.23 | 3.09 | 1725 1707 1671 |
| 975.4 | 3.34 | 3.27 | 3.13 | 1783 1764 1726 |
| 1000.4 | 3.39 | 3.31 | 3.17 | 1841 1820 1781 |
| 1025.4 | 3.43 | 3.35 | 3.20 | 1899 1876 1836 |
| 1050.4 | 3.47 | 3.38 | 3.24 | 1955 1932 1890 |
| 1075.4 | 3.50 | 3.41 | 3.26 | 2012 1987 1943 |
| 1100.4 | 3.53 | 3.44 | 3.29 | 2068 2041 1996 |
| 1125.4 | 3.56 | 3.47 | 3.32 | 2123 2096 2049 |
| 1150.4 | 3.59 | 3.49 | 3.34 | 2179 2150 2102 |
| 1175.4 | 3.61 | 3.51 | 3.36 | 2234 2204 2155 |
| 1200.4 | 3.64 | 3.54 | 3.38 | 2289 2257 2207 |
| 1225.4 | 3.66 | 3.56 | 3.40 | 2343 2311 2259 |
| 1250.4 | 3.68 | 3.57 | 3.42 | 2398 2364 2311 |
| 1275.4 | 3.70 | 3.59 | 3.43 | 2452 2417 2362 |
| 1300.4 | 3.71 | 3.61 | 3.45 | 2506 2470 2414 |
| 1325.4 | 3.73 | 3.62 | 3.46 | 2560 2522 2466 |
| 1350.4 | 3.75 | 3.64 | 3.47 | 2614 2575 2517 |
| 1375.4 | 3.76 | 3.65 | 3.49 | 2667 2628 2568 |
| 1400.4 | 3.77 | 3.66 | 3.50 | 2721 2680 2619 |
| 1425.4 | 3.79 | 3.67 | 3.51 | 2774 2732 2670 |
| 1450.4 | 3.80 | 3.69 | 3.52 | 2828 2784 2721 |
| 1475.4 | 3.81 | 3.70 | 3.53 | 2881 2836 2772 |
| 1500.4 | 3.82 | 3.71 | 3.54 | 2934 2888 2823 |
| 1525.4 | 3.83 | 3.72 | 3.55 | 2987 2941 2875 |
| 1550.4 | 3.84 | 3.73 | 3.57 | 3040 2993 2928 |
| 1575.4 | 3.85 | 3.76 | 3.56 | 3092 3053 2971 |
| 1600.4 | 3.86 | 3.74 | 3.56 | 3145 3093 3019 |
| 1625.4 | 3.87 | 3.75 | 3.57 | 3198 3146 3072 |
| 1650.4 | 3.88 | 3.75 | 3.58 | 3250 3197 3123 |
| 1675.4 | 3.89 | 3.76 | 3.59 | 3303 3249 3173 |
| 1700.4 | 3.89 | 3.77 | 3.59 | 3355 3300 3224 |
| 1725.4 | 3.90 | 3.77 | 3.60 | 3408 3352 3274 |
| 1750.4 | 3.91 | 3.78 | 3.61 | 3460 3403 3324 |
| 1775.4 | 3.91 | 3.79 | 3.61 | 3512 3454 3374 |
| 1800.4 | 3.92 | 3.79 | 3.62 | 3564 3506 3424 |
| 1825.4 | 3.93 | 3.80 | 3.62 | 3617 3557 3474 |
| 1850.4 | 3.93 | 3.80 | 3.63 | 3669 3608 3524 |
| 1875.4 | 3.94 | 3.81 | 3.63 | 3721 3659 3574 |
| 1900.4 | 3.94 | 3.81 | 3.64 | 3773 3710 3624 |
| 1925.4 | 3.95 | 3.82 | 3.64 | 3825 3761 3674 |
| 1950.4 | 3.95 | 3.82 | 3.64 | 3877 3812 3724 |

Where some of the whole tensor's principal values are negative and others positive the crystal is hyperbolic, and guides light on cones. These are the ranges over which the number of negative values stays the same, leaving out those narrower than 3 cm⁻¹:

| From (cm⁻¹) | To (cm⁻¹) | Signs |
| --- | --- | --- |
| 107 | 111 | one principal value negative |
| 134 | 138 | one principal value negative |
| 151 | 156 | one principal value negative |
| 214 | 217 | one principal value negative |
| 236 | 243 | one principal value negative |
| 244 | 249 | one principal value negative |
| 254 | 258 | two negative |
| 261 | 265 | one principal value negative |
| 266 | 272 | one principal value negative |
| 277 | 282 | two negative |
| 285 | 296 | one principal value negative |
| 296 | 304 | one principal value negative |
| 305 | 314 | one principal value negative |
| 319 | 325 | one principal value negative |
| 330 | 336 | one principal value negative |
| 337 | 343 | one principal value negative |
| 343 | 348 | two negative |
| 366 | 370 | two negative |
| 370 | 375 | all three negative |
| 375 | 384 | two negative |
| 387 | 392 | one principal value negative |
| 392 | 400 | two negative |
| 400 | 407 | one principal value negative |
| 408 | 414 | two negative |
| 417 | 431 | two negative |
| 431 | 435 | one principal value negative |
| 437 | 445 | one principal value negative |
| 449 | 465 | two negative |
| 470 | 481 | two negative |
| 482 | 486 | one principal value negative |
| 488 | 494 | one principal value negative |
| 496 | 500 | one principal value negative |
| 506 | 513 | one principal value negative |
| 513 | 521 | two negative |
| 521 | 525 | one principal value negative |
| 527 | 534 | one principal value negative |
| 534 | 539 | two negative |
| 539 | 542 | one principal value negative |
| 547 | 550 | one principal value negative |
| 554 | 559 | one principal value negative |
| 561 | 572 | one principal value negative |
| 581 | 593 | one principal value negative |
| 596 | 603 | one principal value negative |

A flat face binds a surface polariton near where ε rises through −1, and a small sphere resonates where it rises through −2. Taking each axis as if it were isotropic, and leaving out crossings that lie within 1 cm⁻¹ of a mode with strength along that axis:

| Axis | ε = −1 (cm⁻¹) | ε = −2 (cm⁻¹) |
| --- | --- | --- |
| x | 53, 94, 111, 205, 216, 222, 255, 290, 310, 323, 348, 358, 362, 382, 391, 428, 440, 471, 520, 549, 562, 576, 580, 596 | 53, 94, 110, 205, 216, 222, 290, 309, 322, 348, 357, 362, 381, 391, 424, 439, 519, 530, 548, 561, 579 |
| y | 46, 166, 213, 259, 266, 274, 281, 289, 312, 317, 321, 332, 338, 346, 361, 368, 378, 388, 398, 412, 427, 438, 453, 466, 484, 492, 504, 512, 518, 538, 548, 554, 561, 597 | 46, 166, 213, 242, 258, 266, 274, 281, 288, 312, 316, 321, 332, 338, 346, 361, 368, 377, 388, 397, 412, 426, 452, 466, 483, 490, 503, 511, 515, 536, 548, 553, 560 |
| z | 101, 127, 138, 156, 160, 166, 172, 185, 188, 192, 241, 259, 276, 279, 289, 298, 338, 349, 354, 359, 363, 367, 377, 397, 413, 418, 439, 446, 463, 466, 487, 499, 515, 536, 548, 562, 588 | 101, 127, 138, 156, 160, 165, 172, 185, 188, 192, 241, 259, 276, 278, 288, 298, 338, 349, 354, 358, 362, 376, 396, 412, 439, 446, 461, 487, 498, 514, 535, 548, 561, 585 |

With a break of under 0.5 cm⁻¹ taken as none, the widest band in which ε is under −1 is 392.0–427.7 cm⁻¹ along x, 467.2–483.9 cm⁻¹ along y and 260.4–276.4 cm⁻¹ along z. Such a band can end within 1 cm⁻¹ of a mode, and so at a crossing that the table leaves out.

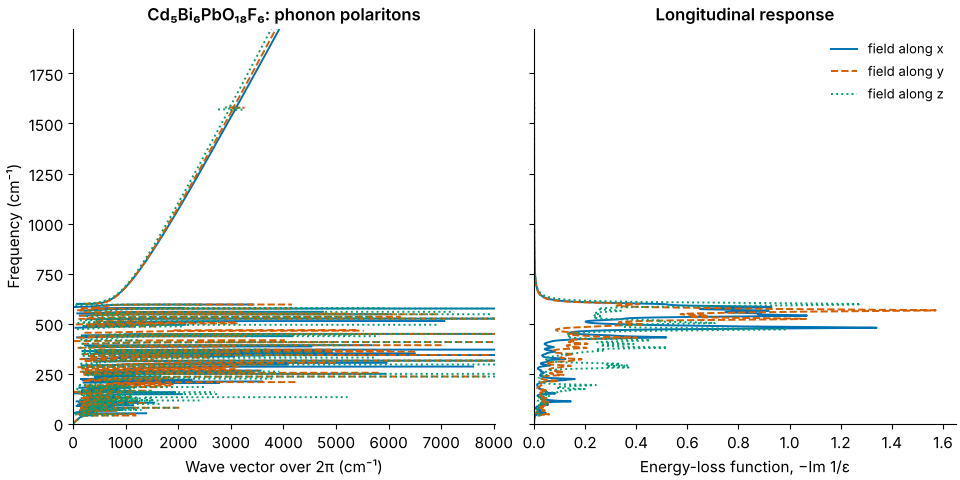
Left: the dispersion of light in ordering F1-6 (P1), without damping, for a field along each Cartesian axis. No wave travels where a curve is missing. Right: the energy-loss function with the assumed widths, which peaks at the longitudinal frequencies.

The widest ranges over which it is hyperbolic without a break, on a grid with steps of 0.33 cm⁻¹, are 330–370, 506–542 and 470–505 cm⁻¹.
